# Growing a film: the amorphous limit and substrates: Sc3Si2As3F32, polymorph S1

The nominal charges in Sc3Si2As3F32 are Sc +3, Si +4, As +5 and F -1.

Five copies of S1, of 120 atoms each, were melted in the learned potential at 2000 K, which is superheated and no melting point, and held there for 8 ps. Each liquid was relaxed as it stood, and also cooled from 1500 to 400 K at 34.4 K/ps and then relaxed.

To melt it, the crystal was expanded and heated in steps. The slowest element's mean square displacement in each step, as the median of the five, and then in each held liquid over its second half:
```
1200 K  1.88 Å²
1600 K  3.47 Å²
2000 K  7.25 Å²
in the liquids: 8.9 7.5 9.4 9.2 10.6 Å²
```

Energies in meV/atom at 0 K. Strongest Bragg peak (S1 has 0.35; above 0.5 not counted as a glass, a test that a recrystallised sample would pass here). Share of the nominal anions bonded to another one.
```
melt  quench   E - E(S1)  V/V(S1)  Bragg peak  paired anions
   1  at once      +42.3     1.06        0.11           0.00
   2  at once      +55.9     1.17        0.10           0.00
   3  at once      +35.6     1.06        0.12           0.00
   4  at once      +35.6     1.02        0.09           0.00
   5  at once      +54.5     1.06        0.18           0.00
   1  cooled       +28.5     1.18        0.13           0.00
   2  cooled       +29.6     1.10        0.12           0.00
   3  cooled       +30.5     1.17        0.13           0.00
   4  cooled       +28.3     1.16        0.14           0.00
   5  cooled       +27.0     1.09        0.13           0.00  not fully relaxed
at once: 5 glasses, lowest +35.6, mean +44.8, standard deviation 9.9
cooled: 5 glasses, lowest +27.0, mean +28.8, standard deviation 1.3
```

The samples are small and were cooled in picoseconds, so a real amorphous film would lie lower, and the limit is an upper bound. The standard deviation is between melts, and leaves out the error of the potential. Only lattices were compared, with nothing calculated of the interface or of reactions at it. Matches in large cells often arise by chance.

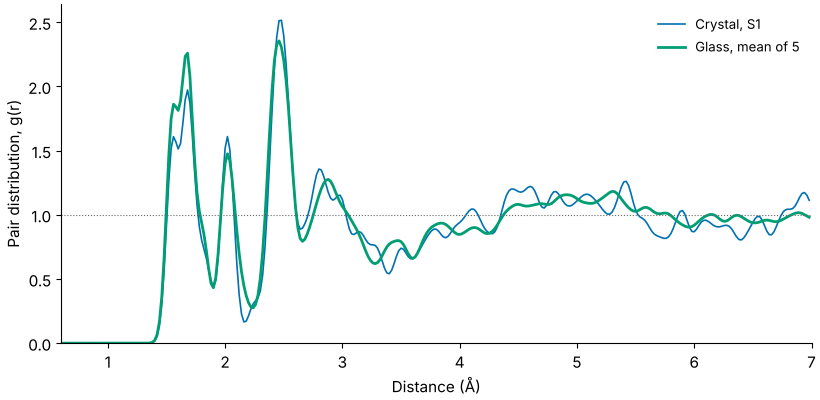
The pair distribution of all atoms in S1 and in the cooled glasses, broadened by 0.05 Å.

Each close polymorph's matches follow. Planes are indexed in the conventional cell on the first line, and a positive strain stretches the film.

```
S1: P1, a b c 7.304 7.714 11.170, angles 76.6 71.7 72.2, from DFT
substrate  face        film plane  cells, film:substrate  area (Å²)  film's strains (%)
InP        (1 1 1)     (0 1 0)                       1:5       75.0  -0.86 -2.30
CaF2       (0 0 1)     (1 0 1)                       1:6       87.9  +2.73 -1.48
SrTiO3     (1 1 0)     (1 0 1)                       1:4       85.9  +1.73 -2.75
LiF        (0 0 1)     (1 1 1)                      1:12       94.9  +0.61 -0.69
KTaO3      (0 0 1)     (1 1 1)                       1:6       95.1  +0.74 -0.57
GaAs       (0 0 1)     (1 1 1)                       1:6       95.7  +1.06 -0.25
substrates that match: 10 of 29, the first 6 shown
```

```
S3: P1, a b c 7.359 7.533 11.162, angles 76.5 71.7 75.2, from DFT
substrate  face        film plane  cells, film:substrate  area (Å²)  film's strains (%)
InP        (1 1 1)     (0 1 0)                       1:5       75.0  -1.10 -2.73
Ge         (0 0 1)     (1 1 1)                       1:6       95.9  +0.82 -1.68
GaAs       (0 0 1)     (1 1 1)                       1:6       95.7  +0.73 -1.77
KTaO3      (0 0 1)     (1 1 1)                       1:6       95.1  +0.41 -2.08
LiF        (0 0 1)     (1 1 1)                      1:12       94.9  +0.29 -2.20
Al2O3      (1 1 -2 0)  (0 0 1)                       2:3      106.6  +1.95 -2.43
substrates that match: 7 of 29, the first 6 shown
```

```
S6: P1, a b c 7.370 7.511 11.319, angles 74.2 78.7 76.7, from DFT
substrate  face        film plane  cells, film:substrate  area (Å²)  film's strains (%)
Pt         (1 1 1)     (0 1 0)                      1:12       80.2  -0.11 -1.86
MgF2       (1 1 0)     (0 1 0)                       1:4       78.8  -0.90 -2.85
InP        (0 0 1)     (1 1 1)                       1:6      104.0  +2.30 -0.49
MgO        (0 0 1)     (1 1 1)                      1:12      105.2  +2.90 +0.09
substrates that match: 4 of 29
```

```
S8: P1, a b c 7.319 7.497 11.812, angles 71.7 74.6 76.8, from DFT
substrate  face        film plane  cells, film:substrate  area (Å²)  film's strains (%)
LaAlO3     (0 1 -1 2)  (1 0 0)                       1:3       85.8  +1.17 +0.85
CaF2       (0 0 1)     (1 0 0)                       1:6       87.9  +2.47 +2.05
Cu         (1 1 1)     (1 0 0)                      1:15       82.4  +0.76 -2.76
BaF2       (1 1 1)     (1 0 0)                       1:5       82.3  +0.74 -2.79
Si         (0 0 1)     (1 0 0)                       1:6       88.6  +2.88 +2.46
GaP        (0 0 1)     (1 0 0)                       1:6       88.8  +2.97 +2.55
substrates that match: 8 of 29, the first 6 shown
```

```
S4: P1, a b c 7.305 7.499 11.823, angles 72.6 74.1 76.7, from DFT
substrate  face        film plane  cells, film:substrate  area (Å²)  film's strains (%)
LaAlO3     (0 1 -1 2)  (1 0 0)                       1:3       85.8  +1.56 -0.18
CaF2       (0 0 1)     (1 0 0)                       1:6       87.9  +2.90 +0.97
InP        (1 1 1)     (0 0 1)                       2:7      105.0  +0.16 -1.66
Al2O3      (1 1 -2 0)  (0 0 1)                       2:3      106.6  +2.55 -2.50
substrates that match: 4 of 29
```

```
S85: P1, a b c 5.432 9.807 11.759, angles 107.0 101.9 100.2, from DFT
substrate  face        film plane  cells, film:substrate  area (Å²)  film's strains (%)
Pt         (1 1 1)     (0 1 -1)                     1:10       66.8  +2.32 -1.74
AlN        (0 0 0 1)   (0 1 -2)                     1:12      100.0  +0.20 -2.31
CaF2       (1 1 0)     (0 1 -2)                      1:5      103.6  +2.39 -0.93
LaAlO3     (0 0 0 1)   (0 1 -2)                      1:4       99.2  -0.18 -2.68
GaP        (0 0 1)     (0 0 1)                       2:7      103.5  +1.51 -2.72
Si         (0 0 1)     (0 0 1)                       2:7      103.4  +1.42 -2.80
substrates that match: 8 of 29, the first 6 shown
```

```
S2: P1, a b c 7.085 7.707 11.453, angles 76.2 77.8 75.8, from DFT
substrate  face        film plane  cells, film:substrate  area (Å²)  film's strains (%)
MgF2       (1 1 0)     (0 1 0)                       1:4       78.8  +2.02 -2.67
Cu         (1 1 1)     (0 0 1)                      2:19      104.3  -0.23 -1.25
Al2O3      (1 1 -2 0)  (0 0 1)                       2:3      106.6  +1.53 -0.80
LiF        (0 0 1)     (0 0 1)                      2:13      102.8  -0.51 -2.39
InP        (1 1 1)     (0 0 1)                       2:7      105.0  +1.91 -2.65
substrates that match: 5 of 29
```

```
S5: P1, a b c 7.319 7.507 11.408, angles 74.2 79.7 77.0, from DFT
substrate  face        film plane  cells, film:substrate  area (Å²)  film's strains (%)
MgF2       (1 1 0)     (0 1 0)                       1:4       78.8  -1.89 -2.27
Pt         (1 1 1)     (0 1 0)                      1:12       80.2  +0.43 -2.78
InP        (0 0 1)     (1 1 1)                       1:6      104.0  +1.27 -0.48
MgO        (0 0 1)     (1 1 1)                      1:12      105.2  +1.85 +0.10
Al2O3      (1 1 -2 0)  (0 0 1)                       2:3      106.6  +2.52 -2.87
substrates that match: 5 of 29
```

```
S20: P1, a b c 7.071 7.661 11.290, angles 98.6 92.4 105.4, from DFT
substrate  face        film plane  cells, film:substrate  area (Å²)  film's strains (%)
LiF        (0 0 1)     (0 0 1)                      2:13      102.8  -0.39 -1.20
Cu         (1 1 1)     (0 0 1)                      2:19      104.3  +1.53 -1.66
Al2O3      (1 1 -2 0)  (0 0 1)                       2:3      106.6  +1.90 +0.17
MgF2       (1 1 0)     (1 -1 0)                      1:5       98.4  +1.04 -2.22
GaP        (1 1 1)     (0 0 1)                       2:8      102.5  +0.44 -2.33
Si         (1 1 1)     (0 0 1)                       2:8      102.3  +0.35 -2.41
substrates that match: 8 of 29, the first 6 shown
```

```
S7: P1, a b c 7.085 7.758 11.582, angles 70.6 78.1 76.1, from DFT
substrate  face        film plane  cells, film:substrate  area (Å²)  film's strains (%)
GaP        (1 1 0)     (1 0 0)                       1:4       83.7  -0.37 -0.87
SrTiO3     (1 1 0)     (1 0 0)                       1:4       85.9  +0.95 +0.44
Si         (1 1 0)     (1 0 0)                       1:4       83.5  -0.46 -0.96
CaF2       (1 1 0)     (1 0 0)                       1:4       82.9  -0.86 -1.35
Cu         (1 1 1)     (1 0 0)                      1:15       82.4  -0.17 -2.64
BaF2       (1 1 1)     (1 0 0)                       1:5       82.3  -0.19 -2.66
substrates that match: 12 of 29, the first 6 shown
```

```
S95: P1, a b c 5.359 9.793 11.932, angles 68.8 79.4 82.5, from DFT
substrate  face        film plane  cells, film:substrate  area (Å²)  film's strains (%)
MgO        (0 0 1)     (0 0 1)                      2:12      105.2  +1.52 -0.44
AlN        (0 0 0 1)   (0 1 2)                      1:12      100.0  +0.71 -1.96
GaP        (0 0 1)     (0 0 1)                       2:7      103.5  +1.52 -1.98
Si         (0 0 1)     (0 0 1)                       2:7      103.4  +1.43 -2.06
CaF2       (1 1 0)     (0 1 2)                       1:5      103.6  +2.18 +0.13
LaAlO3     (0 0 0 1)   (0 1 2)                       1:4       99.2  +0.32 -2.34
substrates that match: 9 of 29, the first 6 shown
```

Those substrates' conventional cells, in Å, as relaxed in r²SCAN+rVV10:
```
InP      F-43m     5.887 5.887 5.887
CaF2     Fm-3m     5.413 5.413 5.413
SrTiO3   Pm-3m     3.897 3.897 3.897
LiF      Fm-3m     3.977 3.977 3.977
KTaO3    Pm-3m     3.982 3.982 3.982
GaAs     F-43m     5.649 5.649 5.649
Ge       Fd-3m     5.654 5.654 5.654
Al2O3    R-3c      4.750 4.750 12.962
Pt       Fm-3m     3.929 3.929 3.929
MgF2     P4_2/mnm  4.595 4.595 3.030
MgO      Fm-3m     4.187 4.187 4.187
LaAlO3   R-3c      5.351 5.351 13.075
Cu       Fm-3m     3.561 3.561 3.561
BaF2     Fm-3m     6.166 6.166 6.166
Si       Fd-3m     5.434 5.434 5.434
GaP      F-43m     5.439 5.439 5.439
AlN      P6_3mc    3.101 3.101 4.969
```
